# The vibrations of Hg3Bi5Cl28

The nominal charges in Hg3Bi5Cl28 are Hg +1, Bi +5 and Cl -1. These are the harmonic vibrations of its low states, in a learned interatomic potential.

## S1, at 0.0 meV/atom

Harmonic phonons, in a supercell of 72 atoms: the mean frequency is 4.18 THz and the highest 16.62 THz.
This small supercell only interpolates most wave vectors, so imaginary modes in it are weak evidence of instability. They came out at q = (0.5, 0, 0.5), 0.90i THz (its cell is too large to follow); q = (0.5, 0, 0), 0.90i THz (its cell is too large to follow); q = (0, 0.5, 0), 0.71i THz (its cell is too large to follow); q = (0, 0.5, 0.5), 0.71i THz (its cell is too large to follow).
On the mesh, 0.9% of the modes came out below 0.3i THz. Imaginary modes count as real in what follows.
The zero-point energy is 26.0 meV/atom. The vibrational free energy is -56.0 meV/atom at 300 K and -430.0 at 900 K, with entropies of 5.35 and 8.57 k per atom.

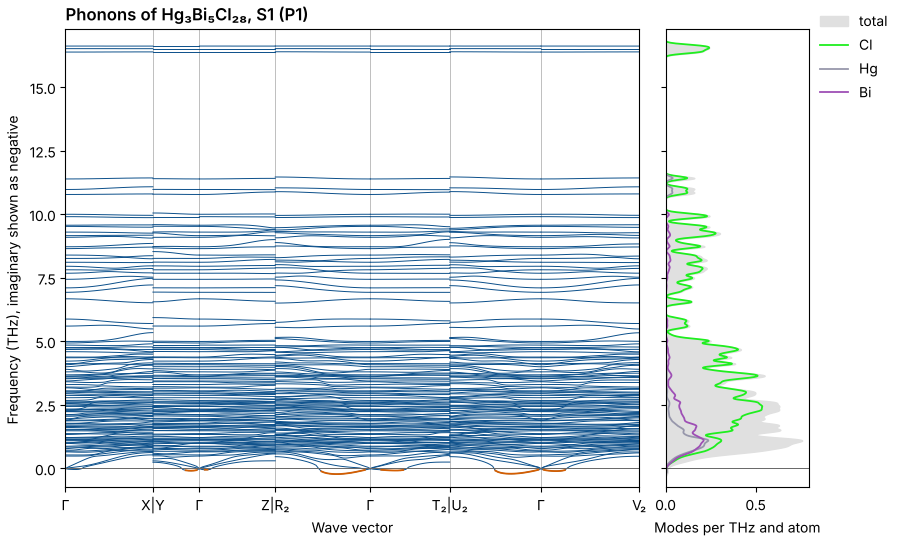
The phonon dispersion of S1, the lowest state, and its density of states by element, from finite displacements in a supercell of 288 atoms in the learned potential, with no splitting of longitudinal and transverse optical modes at Γ. A branch dips to 0.23i THz, but only where it is interpolated: at the wave vectors that the supercell holds, none is imaginary. The search's smaller supercell had given 0.90i THz at q = (0.5, 0, 0.5), which this one doesn't bear out. The top tenth of the frequency range, which ends near 16.6 THz, is 100% Cl by kinetic energy, and the lowest 15% of the modes are 41% Cl, 29% Hg and 29% Bi.

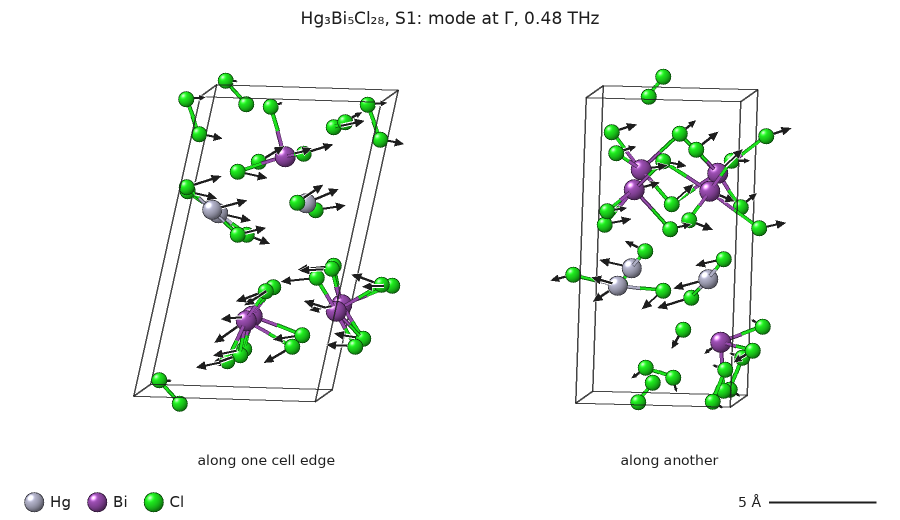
The lowest optical mode at Γ, in S1: 0.48 THz (16 cm⁻¹). By kinetic energy it is 37% Bi, 33% Cl and 30% Hg. The arrows give the atoms' displacements, much enlarged and seen along two edges of the cell. Those under 15% of the largest are left out.

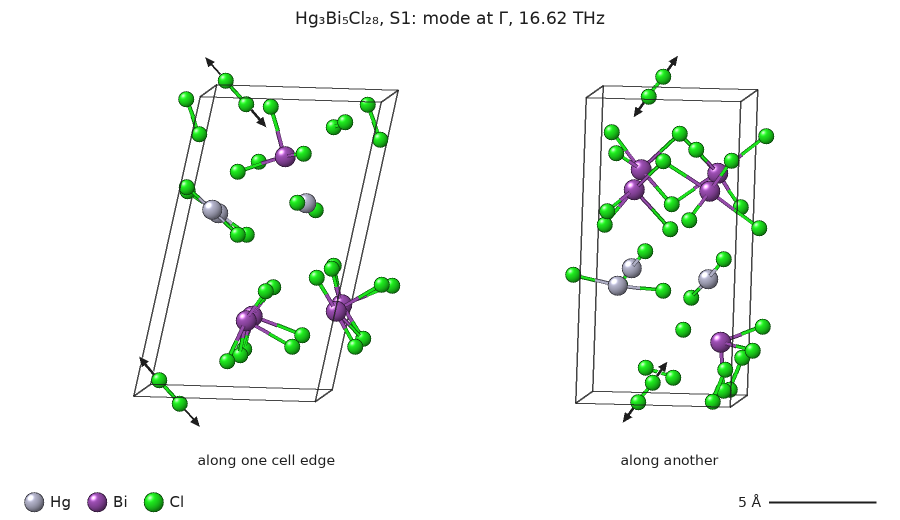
The highest mode at Γ, in S1: 16.62 THz (554 cm⁻¹). By kinetic energy it is 100% Cl. The arrows give the atoms' displacements, much enlarged and seen along two edges of the cell. Those under 15% of the largest are left out.

## S4, at +0.5 meV/atom

Harmonic phonons, in a supercell of 72 atoms: the mean frequency is 4.24 THz and the highest 16.67 THz.
This small supercell only interpolates most wave vectors, so imaginary modes in it are weak evidence of instability. They came out at q = (0, 0.5, 0.5), 0.74i THz (its cell is too large to follow); q = (0, 0.5, 0), 0.73i THz (its cell is too large to follow); q = (0.5, 0, 0), 0.64i THz (its cell is too large to follow); q = (0.5, 0, 0.5), 0.61i THz (its cell is too large to follow).
On the mesh, 1.4% of the modes came out below 0.3i THz. Imaginary modes count as real in what follows.
The zero-point energy is 26.4 meV/atom. The vibrational free energy is -54.6 meV/atom at 300 K and -426.2 at 900 K, with entropies of 5.30 and 8.52 k per atom.

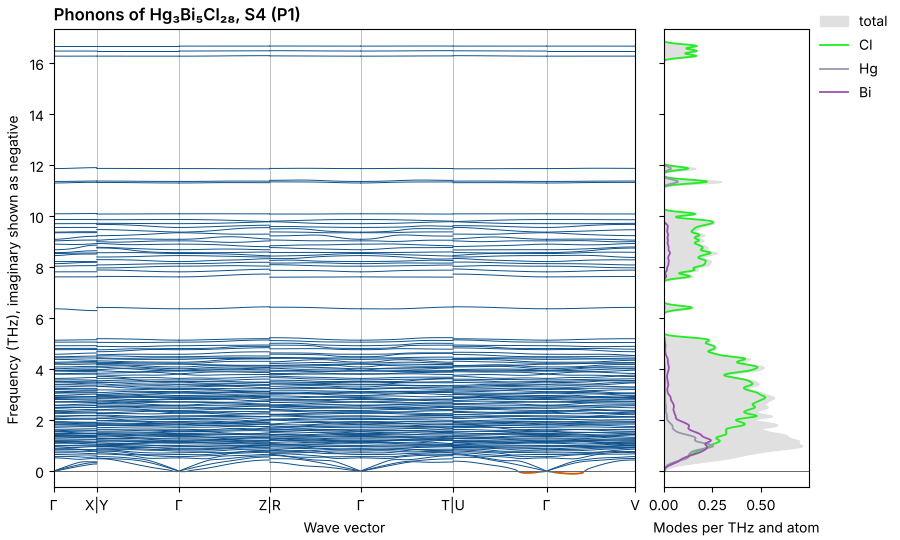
The phonon dispersion of S4, at +0.5 meV/atom, and its density of states by element, from finite displacements in a supercell of 576 atoms in the learned potential, with no splitting of longitudinal and transverse optical modes at Γ. A branch dips to 0.10i THz, but only where it is interpolated: at the wave vectors that the supercell holds, none is imaginary. The search's smaller supercell had given 0.74i THz at q = (0, 0.5, 0.5), which this one doesn't bear out. The top tenth of the frequency range, which ends near 16.7 THz, is 100% Cl by kinetic energy, and the lowest 15% of the modes are 35% Cl, 34% Bi and 31% Hg.

## S6, at +0.6 meV/atom

Harmonic phonons, in a supercell of 72 atoms: the mean frequency is 4.19 THz and the highest 16.59 THz.
This small supercell only interpolates most wave vectors, so imaginary modes in it are weak evidence of instability. They came out at q = (0, 0.5, 0), 1.02i THz (its cell is too large to follow); q = (0, 0.5, 0.5), 1.02i THz (its cell is too large to follow); q = (0.5, 0, 0), 0.97i THz (its cell is too large to follow); q = (0.5, 0, 0.5), 0.95i THz (its cell is too large to follow).
On the mesh, 1.5% of the modes came out below 0.3i THz. Imaginary modes count as real in what follows.
The zero-point energy is 26.1 meV/atom. The vibrational free energy is -54.8 meV/atom at 300 K and -426.4 at 900 K, with entropies of 5.30 and 8.52 k per atom.

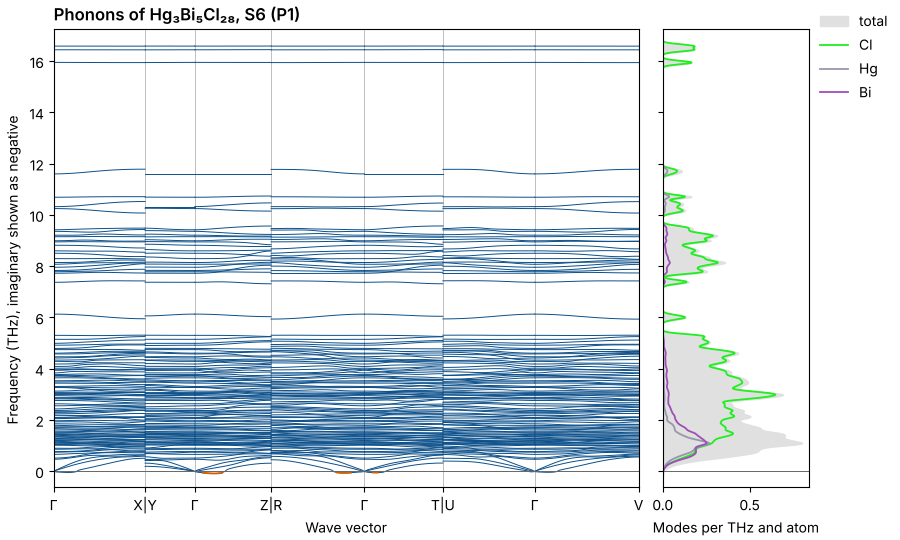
The phonon dispersion of S6, at +0.6 meV/atom, and its density of states by element, from finite displacements in a supercell of 576 atoms in the learned potential, with no splitting of longitudinal and transverse optical modes at Γ. No branch is imaginary by more than 0.1i THz. The search's smaller supercell had given 1.02i THz at q = (0, 0.5, 0), which this one doesn't bear out. The top tenth of the frequency range, which ends near 16.6 THz, is 100% Cl by kinetic energy, and the lowest 15% of the modes are 35% Cl, 35% Bi and 30% Hg.
